# Inelastic neutron scattering: Yb2Os3S8O24, polymorph S10

The nominal charges in Yb2Os3S8O24 are Yb +2, Os +4, S +4 and O -2.

The phonons here are calculated in the learned interatomic potential that was used for the structure search.

A neutron that creates a phonon loses that phonon's energy, so the scattering at each momentum transfer Q maps the spectrum. For one mode of angular frequency ω and eigenvector e, the strength is |Σ b·exp(−Q·U·Q/2)·(Q·e)/√m|²·(n + 1)·ħ/(2ω). Σ runs over the primitive cell's N atoms, b is the natural element's coherent scattering length in pymatgen's table, U the atom's mean square displacement, m its mass and n the mode's occupation. The dynamical matrix is taken at Q with the atoms' positions in its phases, so e already holds the phase factor through which the atoms interfere. S(Q, E) is the sum of the strengths in an energy bin, averaged over the directions of Q, and divided by N and by the bin's width. Modes under 0.1 THz are left out.

## Polymorph S10

The phonons are the learned potential's, from a supercell of 3182 atoms. In each of 40 shells of Q, 0.25 1/Å thick, 100 vectors were drawn at random. The table gives S(Q, E) in thousandths of fm² per meV and atom, averaged over ranges of Q in 1/Å. Empty rows are skipped. Below the optical modes the scattering comes from few of the vectors, and is the least sure. Warming fills the low modes, but its thermal factor also weakens every one-phonon line, so the warm spectrum can lie under the cold one at high energies.

| Energy (meV) | 20 K, Q 0 to 2 | 20 K, Q 2 to 4 | 20 K, Q 4 to 6 | 20 K, Q 6 to 8 | 20 K, Q 8 to 10 | 300 K, Q 2 to 10 |
| --- | --- | --- | --- | --- | --- | --- |
| 0.0 to 2.6 | 0.5 | 4.4 | 16.9 | 29.2 | 43.7 | 169.6 |
| 2.6 to 5.2 | 2.7 | 24.0 | 59.3 | 105.3 | 181.3 | 373.9 |
| 5.2 to 7.9 | 3.5 | 34.4 | 80.0 | 152.5 | 248.0 | 361.7 |
| 7.9 to 10.5 | 2.7 | 30.5 | 71.8 | 131.8 | 203.2 | 237.3 |
| 10.5 to 13.1 | 2.6 | 31.3 | 74.6 | 133.1 | 208.6 | 189.9 |
| 13.1 to 15.7 | 2.0 | 22.6 | 56.1 | 97.5 | 149.0 | 116.9 |
| 15.7 to 18.3 | 2.7 | 27.4 | 71.0 | 118.6 | 178.3 | 122.5 |
| 18.3 to 20.9 | 2.0 | 19.1 | 48.7 | 82.5 | 126.4 | 78.7 |
| 20.9 to 23.6 | 2.1 | 20.0 | 51.4 | 83.8 | 128.0 | 74.7 |
| 23.6 to 26.2 | 1.6 | 14.9 | 36.8 | 63.0 | 98.7 | 53.8 |
| 26.2 to 28.8 | 1.6 | 13.8 | 35.4 | 57.3 | 88.3 | 46.7 |
| 28.8 to 31.4 | 1.6 | 12.1 | 32.0 | 54.2 | 83.2 | 42.0 |
| 31.4 to 34.0 | 1.3 | 10.3 | 27.4 | 45.6 | 68.1 | 34.0 |
| 34.0 to 36.7 | 0.8 | 6.5 | 16.0 | 26.9 | 40.8 | 20.1 |
| 36.7 to 39.3 | 1.7 | 13.4 | 34.4 | 57.1 | 88.0 | 40.3 |
| 39.3 to 41.9 | 0.9 | 5.4 | 14.7 | 22.3 | 36.1 | 15.9 |
| 41.9 to 44.5 | 0.9 | 6.0 | 16.3 | 27.1 | 42.7 | 18.8 |
| 44.5 to 47.1 | 0.1 | 1.1 | 2.5 | 4.1 | 6.2 | 2.9 |
| 47.1 to 49.8 | 0.2 | 1.7 | 4.3 | 6.9 | 10.8 | 5.0 |
| 49.8 to 52.4 | 0.9 | 5.3 | 14.0 | 24.7 | 35.0 | 12.4 |
| 52.4 to 55.0 | 0.5 | 2.1 | 6.0 | 10.8 | 16.0 | 6.0 |
| 55.0 to 57.6 | 0.4 | 2.6 | 7.5 | 12.6 | 19.5 | 7.6 |
| 57.6 to 60.2 | 0.3 | 1.9 | 5.4 | 9.5 | 14.5 | 5.4 |
| 60.2 to 62.8 | 0.7 | 3.6 | 10.7 | 19.6 | 26.9 | 9.9 |
| 62.8 to 65.5 | 1.2 | 5.6 | 15.7 | 28.4 | 40.3 | 15.6 |
| 65.5 to 68.1 | 0.4 | 1.7 | 5.2 | 9.2 | 13.7 | 4.9 |
| 70.7 to 73.3 | 0.2 | 1.1 | 4.1 | 6.1 | 9.6 | 3.3 |
| 73.3 to 75.9 | 0.8 | 3.5 | 12.2 | 20.4 | 30.3 | 11.4 |
| 75.9 to 78.6 | 1.0 | 4.5 | 15.2 | 24.4 | 38.4 | 14.0 |
| 78.6 to 81.2 | 0.6 | 2.9 | 10.1 | 16.4 | 25.2 | 8.6 |
| 81.2 to 83.8 | 0.5 | 2.2 | 7.8 | 12.5 | 18.4 | 7.0 |
| 83.8 to 86.4 | 0.9 | 3.9 | 14.0 | 22.8 | 34.5 | 12.8 |
| 91.7 to 94.3 | 0.1 | 0.3 | 0.7 | 1.3 | 2.4 | 0.9 |
| 94.3 to 96.9 | 0.2 | 1.0 | 2.8 | 5.1 | 7.6 | 3.2 |
| 112.6 to 115.2 | 0.2 | 1.0 | 2.1 | 4.2 | 5.7 | 2.2 |
| 117.8 to 120.5 | 0.2 | 0.9 | 2.0 | 4.8 | 6.1 | 2.4 |
| 120.5 to 123.1 | 0.2 | 0.8 | 2.3 | 4.5 | 6.2 | 2.4 |
| 125.7 to 128.3 | 0.6 | 2.5 | 6.2 | 13.3 | 17.5 | 6.7 |
| 128.3 to 130.9 | 0.4 | 1.7 | 4.2 | 8.9 | 11.5 | 4.6 |
| 130.9 to 133.5 | 0.2 | 0.8 | 2.0 | 4.1 | 5.7 | 2.2 |
| 133.5 to 136.2 | 0.5 | 2.5 | 5.5 | 12.2 | 15.9 | 5.9 |
| 138.8 to 141.4 | 0.2 | 2.5 | 4.2 | 9.5 | 12.6 | 4.8 |
| 141.4 to 144.0 | 0.2 | 1.8 | 2.9 | 6.8 | 8.7 | 3.4 |
| 144.0 to 146.6 | 0.1 | 1.5 | 2.3 | 5.5 | 6.7 | 2.7 |
| 146.6 to 149.3 | 0.1 | 0.6 | 1.1 | 2.6 | 3.4 | 1.3 |
| 149.3 to 151.9 | 0.0 | 0.3 | 0.4 | 0.9 | 1.3 | 0.5 |
| 151.9 to 154.5 | 0.1 | 0.6 | 1.0 | 2.5 | 3.1 | 1.2 |
| 154.5 to 157.1 | 0.1 | 0.6 | 0.9 | 2.2 | 3.0 | 1.1 |
| 157.1 to 159.7 | 0.0 | 0.1 | 0.2 | 0.6 | 0.7 | 0.3 |
| 162.4 to 165.0 | 0.1 | 0.7 | 1.1 | 2.6 | 3.5 | 1.1 |

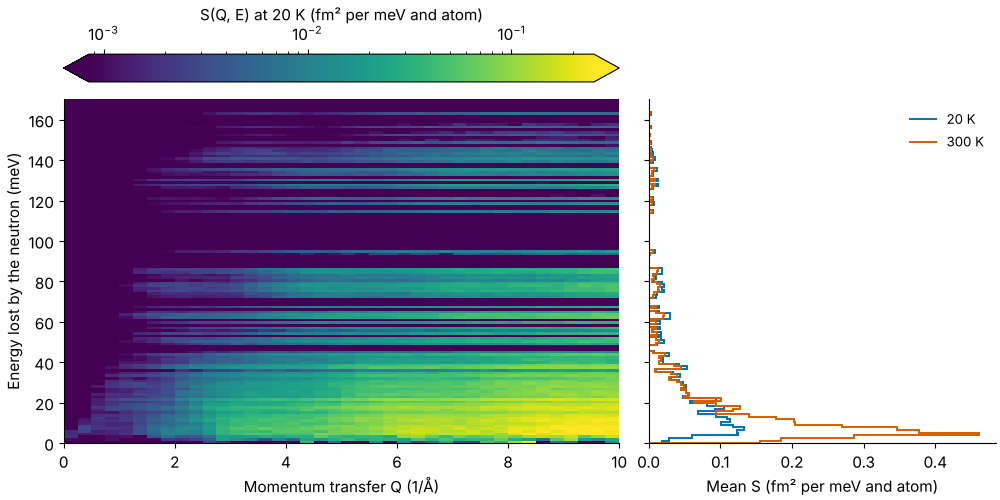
The coherent one-phonon scattering by a powder of S10 at 20 K (left, on a logarithmic scale), and its mean over Q from 2 to 10 1/Å at two temperatures (right). The speckle comes from sampling 100 vectors in each shell of Q.

These are the peaks of the mean spectrum at 20 K. A peak is a bin, 1.31 meV wide, that stands over three combined standard errors above the dip between it and any higher one. The search starts after the first bin that lies wholly above 0.1 THz, and at most the ten highest are listed.

| Energy (meV) | THz | S (fm² per meV and atom) | Standard error of S over ten batches of directions |
| --- | --- | --- | --- |
| 7.2 | 1.74 | 0.1337 | ±0.0034 |
| 11.1 | 2.69 | 0.1141 | ±0.0015 |
| 17.7 | 4.27 | 0.1051 | ±0.0010 |
| 21.6 | 5.22 | 0.0941 | ±0.0010 |
| 24.2 | 5.86 | 0.0549 | ±0.0007 |
| 28.1 | 6.81 | 0.0520 | ±0.0006 |
| 33.4 | 8.07 | 0.0441 | ±0.0007 |
| 37.3 | 9.02 | 0.0535 | ±0.0007 |
| 43.9 | 10.61 | 0.0280 | ±0.0007 |
| 62.2 | 15.04 | 0.0304 | ±0.0005 |

## Limits

The bars cover the sampling alone. Incoherent scattering, absorption, scattering by several phonons and the modes' widths are left out, as is which Q and E an instrument can reach. No separate long-range electric term is added to the phonons, so the splitting of longitudinal from transverse optical modes is missing at Γ and rough near it. The potential has no spins, and magnetic scattering is left out.


Relaxed in the learned potential, S10 has the same structure as S4, with no atom over 0.01 Å from its counterpart. So these values
  are that one structure's, and can't tell those polymorphs apart.